# Thermoelectric transport: KV12Ag2Au9O36, polymorph S297

The bands are VASP's, in r²SCAN, with a Hubbard U where the polymorph has one.

The nominal charges in KV12Ag2Au9O36 are K +1, V +5, Ag +1, Au +1 and O -2.

## Thermoelectric transport in KV12Ag2Au9O36 (S297)

The values are those of state S297, which stands for the polymorph. The bands, and any rates of scattering, are those of the calculation of the carriers.

### From the bands alone

The Seebeck coefficient S is the mean entropy that a carrier takes with it, over its charge. It depends on how the time between collisions changes with energy, and not on its size, so with few carriers, all of one kind, the bands nearly settle it. Rigid bands are filled to each doping. Two simple models show how much it hangs on the scattering: one time for all carriers, and a rate in proportion to the density of states, as sound waves give. σ/τ is the conductivity for each second of that one time. A mean S is tr(σS)/tr σ, in which each direction counts by its conductivity, so off-diagonal terms can put it outside the three entries shown. The second model's rate can turn the sign of S, which is that model's doing and no prediction. Where heat excites about as many carriers as the doping gives, electrons and holes cancel in S, which then hangs on the gap and on the ratio of their times.

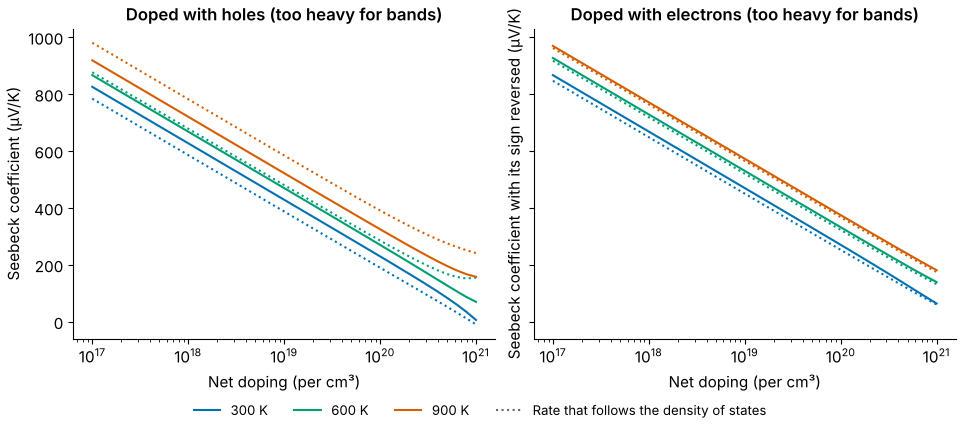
The Seebeck coefficient of KV12Ag2Au9O36 (S297) from its bands alone, for grains side by side. Solid lines give every carrier the same time between collisions, and dotted ones a rate of scattering in proportion to the density of states. Where the carriers are too heavy for bands, the values are only formal.

With holes, which are too heavy for band transport, so that these are formal values, BoltzTraP2's sums give the following, with S in μV/K:

| T (K) | Net doping per cm³ | Fermi level into the band (eV) | S xx | S yy | S zz | Mean S | Mean S in the second model | σ/τ (S/(m s)) |
| --- | --- | --- | --- | --- | --- | --- | --- | --- |
| 300 | 10¹⁷ | −0.206 | +825 | +825 | +834 | +825 | +784 | 3.66×10¹⁴ |
| 300 | 3×10¹⁷ | −0.178 | +730 | +730 | +740 | +731 | +689 | 1.10×10¹⁵ |
| 300 | 10¹⁸ | −0.147 | +626 | +627 | +636 | +627 | +585 | 3.66×10¹⁵ |
| 300 | 3×10¹⁸ | −0.118 | +532 | +532 | +541 | +532 | +491 | 1.10×10¹⁶ |
| 300 | 10¹⁹ | −0.087 | +428 | +428 | +437 | +429 | +387 | 3.63×10¹⁶ |
| 300 | 3×10¹⁹ | −0.058 | +333 | +333 | +343 | +334 | +293 | 1.07×10¹⁷ |
| 300 | 10²⁰ | −0.025 | +229 | +228 | +238 | +229 | +190 | 3.38×10¹⁷ |
| 300 | 3×10²⁰ | +0.008 | +131 | +130 | +140 | +132 | +96 | 8.66×10¹⁷ |
| 300 | 10²¹ | +0.058 | +7 | +2 | +8 | +6 | −10 | 1.60×10¹⁸ |
| 600 | 10¹⁷ | −0.460 | +881 | +853 | +856 | +866 | +877 | 1.85×10¹⁴ |
| 600 | 3×10¹⁷ | −0.403 | +787 | +758 | +761 | +772 | +782 | 5.56×10¹⁴ |
| 600 | 10¹⁸ | −0.341 | +683 | +654 | +658 | +668 | +678 | 1.85×10¹⁵ |
| 600 | 3×10¹⁸ | −0.284 | +588 | +560 | +563 | +573 | +584 | 5.55×10¹⁵ |
| 600 | 10¹⁹ | −0.221 | +485 | +456 | +459 | +469 | +480 | 1.84×10¹⁶ |
| 600 | 3×10¹⁹ | −0.164 | +390 | +361 | +364 | +374 | +386 | 5.47×10¹⁶ |
| 600 | 10²⁰ | −0.100 | +286 | +255 | +258 | +270 | +285 | 1.76×10¹⁷ |
| 600 | 3×10²⁰ | −0.037 | +193 | +154 | +157 | +173 | +199 | 4.71×10¹⁷ |
| 600 | 10²¹ | +0.052 | +113 | +27 | +24 | +70 | +154 | 1.02×10¹⁸ |
| 900 | 10¹⁷ | −0.718 | +958 | +877 | +875 | +919 | +980 | 1.42×10¹⁴ |
| 900 | 3×10¹⁷ | −0.633 | +863 | +783 | +780 | +824 | +886 | 4.25×10¹⁴ |
| 900 | 10¹⁸ | −0.539 | +759 | +679 | +676 | +720 | +782 | 1.42×10¹⁵ |
| 900 | 3×10¹⁸ | −0.454 | +665 | +585 | +582 | +626 | +688 | 4.25×10¹⁵ |
| 900 | 10¹⁹ | −0.361 | +561 | +481 | +478 | +522 | +584 | 1.41×10¹⁶ |
| 900 | 3×10¹⁹ | −0.275 | +467 | +386 | +383 | +428 | +491 | 4.21×10¹⁶ |
| 900 | 10²⁰ | −0.179 | +366 | +281 | +278 | +325 | +391 | 1.37×10¹⁷ |
| 900 | 3×10²⁰ | −0.085 | +278 | +184 | +179 | +234 | +308 | 3.85×10¹⁷ |
| 900 | 10²¹ | +0.042 | +208 | +79 | +66 | +157 | +241 | 1.07×10¹⁸ |

With four different tenths of the k-points left out of the fit, the mean S at 300 K and 10¹⁹ holes per cm³ is +427.9, +428.1, +428.5 and +428.5.

With electrons, which are too heavy for band transport, so that these are formal values, BoltzTraP2's sums give the following, with S in μV/K:

| T (K) | Net doping per cm³ | Fermi level into the band (eV) | S xx | S yy | S zz | Mean S | Mean S in the second model | σ/τ (S/(m s)) |
| --- | --- | --- | --- | --- | --- | --- | --- | --- |
| 300 | 10¹⁷ | −0.222 | −892 | −863 | −849 | −866 | −847 | 2.67×10¹⁴ |
| 300 | 3×10¹⁷ | −0.194 | −797 | −769 | −755 | −772 | −752 | 8.02×10¹⁴ |
| 300 | 10¹⁸ | −0.163 | −694 | −665 | −651 | −668 | −648 | 2.67×10¹⁵ |
| 300 | 3×10¹⁸ | −0.134 | −599 | −570 | −556 | −573 | −554 | 8.01×10¹⁵ |
| 300 | 10¹⁹ | −0.103 | −495 | −467 | −452 | −469 | −450 | 2.66×10¹⁶ |
| 300 | 3×10¹⁹ | −0.074 | −400 | −372 | −357 | −375 | −355 | 7.91×10¹⁶ |
| 300 | 10²⁰ | −0.042 | −295 | −267 | −252 | −270 | −252 | 2.55×10¹⁷ |
| 300 | 3×10²⁰ | −0.010 | −198 | −170 | −153 | −173 | −159 | 6.95×10¹⁷ |
| 300 | 10²¹ | +0.035 | −90 | −61 | −36 | −64 | −60 | 1.61×10¹⁸ |
| 600 | 10¹⁷ | −0.489 | −933 | −935 | −908 | −927 | −917 | 1.46×10¹⁴ |
| 600 | 3×10¹⁷ | −0.432 | −839 | −840 | −813 | −832 | −822 | 4.39×10¹⁴ |
| 600 | 10¹⁸ | −0.369 | −735 | −736 | −710 | −728 | −718 | 1.46×10¹⁵ |
| 600 | 3×10¹⁸ | −0.313 | −640 | −642 | −615 | −634 | −624 | 4.38×10¹⁵ |
| 600 | 10¹⁹ | −0.250 | −536 | −538 | −511 | −530 | −520 | 1.46×10¹⁶ |
| 600 | 3×10¹⁹ | −0.193 | −442 | −443 | −416 | −435 | −426 | 4.35×10¹⁶ |
| 600 | 10²⁰ | −0.130 | −338 | −340 | −313 | −332 | −322 | 1.42×10¹⁷ |
| 600 | 3×10²⁰ | −0.069 | −242 | −247 | −218 | −238 | −229 | 4.03×10¹⁷ |
| 600 | 10²¹ | +0.006 | −135 | −153 | −121 | −139 | −132 | 1.11×10¹⁸ |
| 900 | 10¹⁷ | −0.769 | −955 | −982 | −966 | −969 | −961 | 1.04×10¹⁴ |
| 900 | 3×10¹⁷ | −0.684 | −861 | −887 | −871 | −875 | −867 | 3.12×10¹⁴ |
| 900 | 10¹⁸ | −0.591 | −757 | −784 | −767 | −771 | −763 | 1.04×10¹⁵ |
| 900 | 3×10¹⁸ | −0.505 | −662 | −689 | −673 | −676 | −669 | 3.12×10¹⁵ |
| 900 | 10¹⁹ | −0.412 | −559 | −585 | −569 | −573 | −565 | 1.04×10¹⁶ |
| 900 | 3×10¹⁹ | −0.326 | −464 | −491 | −475 | −478 | −470 | 3.10×10¹⁶ |
| 900 | 10²⁰ | −0.232 | −360 | −388 | −372 | −374 | −367 | 1.02×10¹⁷ |
| 900 | 3×10²⁰ | −0.143 | −264 | −294 | −279 | −281 | −274 | 2.96×10¹⁷ |
| 900 | 10²¹ | −0.037 | −157 | −196 | −185 | −181 | −174 | 8.80×10¹⁷ |

With four different tenths of the k-points left out of the fit, the mean S at 300 K and 10¹⁹ electrons per cm³ is −469.4, −468.3, −469.1 and −468.9.

### Limits

The error bar on a Seebeck coefficient from the bands alone is its largest change when a tenth of the k-points is left out of the fit. That covers the sampling alone, and not the functional or the model. Spin–orbit coupling is left out of S297, though heavy elements make up much of a band edge in the run that relaxed the cell, so that side's mass is uncertain. No power factor is given for holes. The holes' conductivity mass is over 3 electron masses, so they would go only about an atomic spacing between collisions, and band transport doesn't describe them. No power factor is given for electrons. The electrons' conductivity mass is over 3 electron masses, so they would go only about an atomic spacing between collisions, and band transport doesn't describe them. The holes are so heavy that they may hop, and the Seebeck coefficient of a band then doesn't apply. The electrons are so heavy that they may hop, and the Seebeck coefficient of a band then doesn't apply. The bands are taken as rigid, and as they are at 0 K. Whether the crystal can be doped so far, or survives these temperatures, isn't decided here.
